# The vibrations of Dy3V3Pb2F32

The nominal charges in Dy3V3Pb2F32 are Dy +3, V +5, Pb +4 and F -1. These are the harmonic vibrations of its low states, in a learned interatomic potential.

## S1, at 0.0 meV/atom

Harmonic phonons, in a supercell of 120 atoms: the mean frequency is 8.75 THz and the highest 24.67 THz.
This small supercell only interpolates most wave vectors, so imaginary modes in it are weak evidence of instability. They came out at q = (0, 0.5, 0.5), 2.20i THz (its cell is too large to follow); q = (0, 0.5, 0), 2.15i THz (its cell is too large to follow); q = (0.5, 0, 0.5), 1.30i THz (its cell is too large to follow); q = (0.5, 0, 0), 1.23i THz (its cell is too large to follow).
On the mesh, 1.8% of the modes came out below 0.3i THz. Imaginary modes count as real in what follows.
The zero-point energy is 54.5 meV/atom. The vibrational free energy is 13.0 meV/atom at 300 K and -240.7 at 900 K, with entropies of 3.16 and 6.18 k per atom.

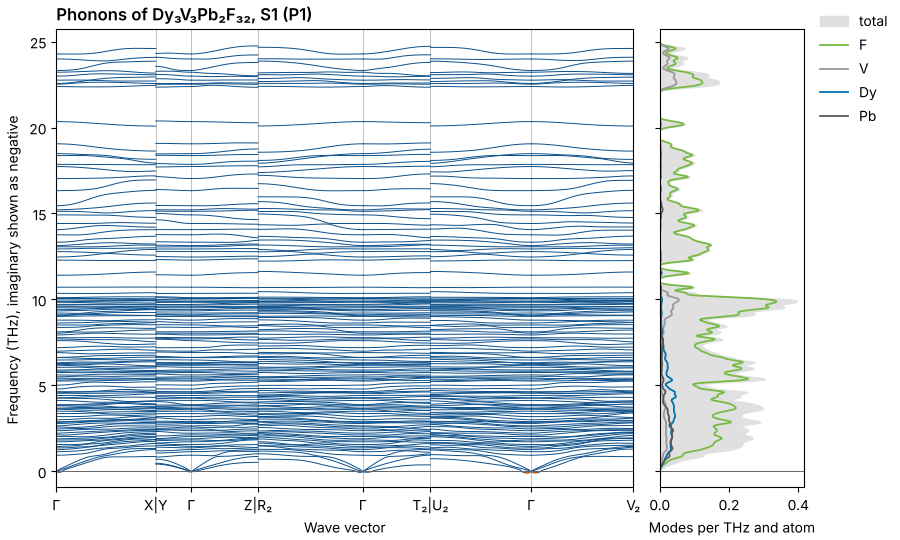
The phonon dispersion of S1, the lowest state, and its density of states by element, from finite displacements in a supercell of 1280 atoms in the learned potential, with no splitting of longitudinal and transverse optical modes at Γ. No branch is imaginary by more than 0.1i THz. The search's smaller supercell had given 2.20i THz at q = (0, 0.5, 0.5), which this one doesn't bear out. The top tenth of the frequency range, which ends near 24.8 THz, is 69% F and 31% V by kinetic energy, and the lowest 15% of the modes are 62% F and 15% Pb.

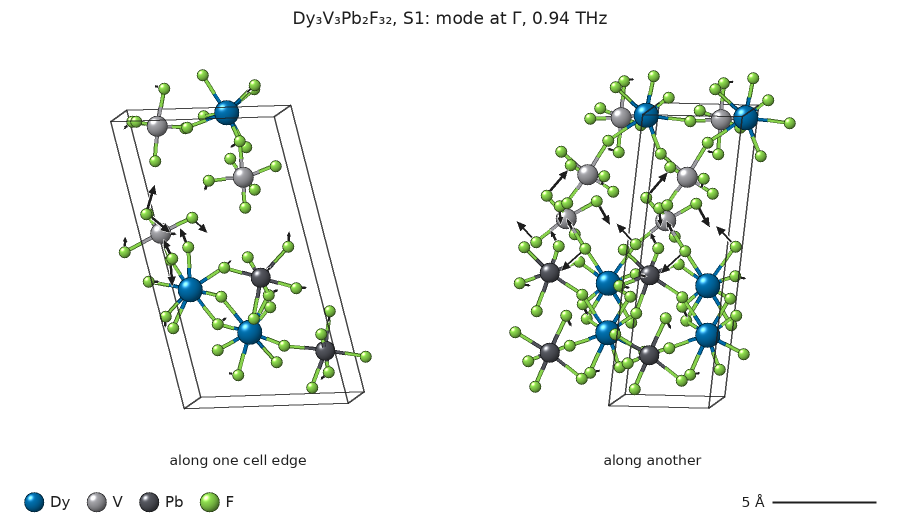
The lowest optical mode at Γ, in S1: 0.94 THz (31 cm⁻¹). By kinetic energy it is 81% F and 10% Pb. The arrows give the atoms' displacements, much enlarged and seen along two edges of the cell. Those under 15% of the largest are left out.

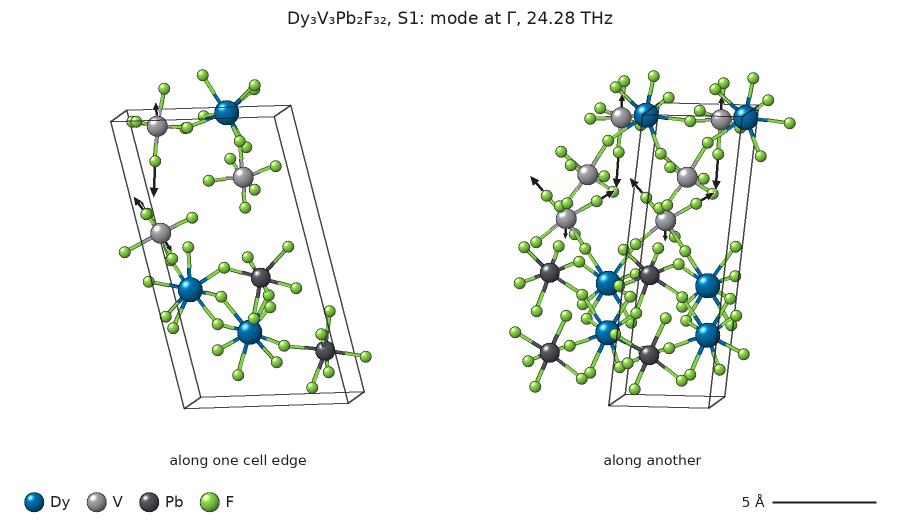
The highest mode at Γ, in S1: 24.28 THz (810 cm⁻¹). By kinetic energy it is 67% F and 33% V. The arrows give the atoms' displacements, much enlarged and seen along two edges of the cell. Those under 15% of the largest are left out.

## S2, at +0.3 meV/atom

Harmonic phonons, in a supercell of 120 atoms: the mean frequency is 8.85 THz and the highest 24.96 THz.
This small supercell only interpolates most wave vectors, so imaginary modes in it are weak evidence of instability. They came out at q = (0, 0.5, 0), 1.80i THz (its cell is too large to follow); q = (0, 0.5, 0.5), 1.66i THz (its cell is too large to follow); q = (0, 0, 0.5), 1.06i THz (its cell is too large to follow); q = (0.5, 0, 0), 0.85i THz (its cell is too large to follow).
On the mesh, 1.0% of the modes came out below 0.3i THz. Imaginary modes count as real in what follows.
The zero-point energy is 55.0 meV/atom. The vibrational free energy is 15.3 meV/atom at 300 K and -233.4 at 900 K, with entropies of 3.07 and 6.09 k per atom.

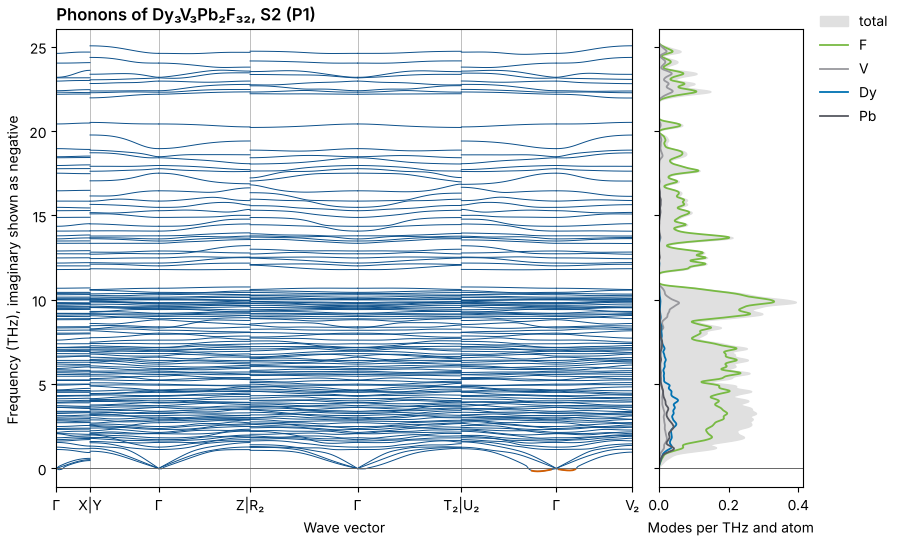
The phonon dispersion of S2, at +0.3 meV/atom, and its density of states by element, from finite displacements in a supercell of 1280 atoms in the learned potential, with no splitting of longitudinal and transverse optical modes at Γ. A branch dips to 0.17i THz, but only where it is interpolated: at the wave vectors that the supercell holds, none is imaginary. The search's smaller supercell had given 1.80i THz at q = (0, 0.5, 0), which this one doesn't bear out. The top tenth of the frequency range, which ends near 25.1 THz, is 67% F and 33% V by kinetic energy, and the lowest 15% of the modes are 57% F, 18% Dy and 16% Pb.

## S3, at +0.5 meV/atom

Harmonic phonons, in a supercell of 120 atoms: the mean frequency is 8.86 THz and the highest 24.79 THz.
This small supercell only interpolates most wave vectors, so imaginary modes in it are weak evidence of instability. They came out at q = (0, 0.5, 0.5), 1.96i THz (its cell is too large to follow); q = (0, 0.5, 0), 1.89i THz (its cell is too large to follow); q = (0, 0, 0.5), 1.19i THz (its cell is too large to follow); q = (0.5, 0, 0), 1.11i THz (its cell is too large to follow).
On the mesh, 1.1% of the modes came out below 0.3i THz. Imaginary modes count as real in what follows.
The zero-point energy is 55.1 meV/atom. The vibrational free energy is 15.5 meV/atom at 300 K and -233.2 at 900 K, with entropies of 3.07 and 6.09 k per atom.

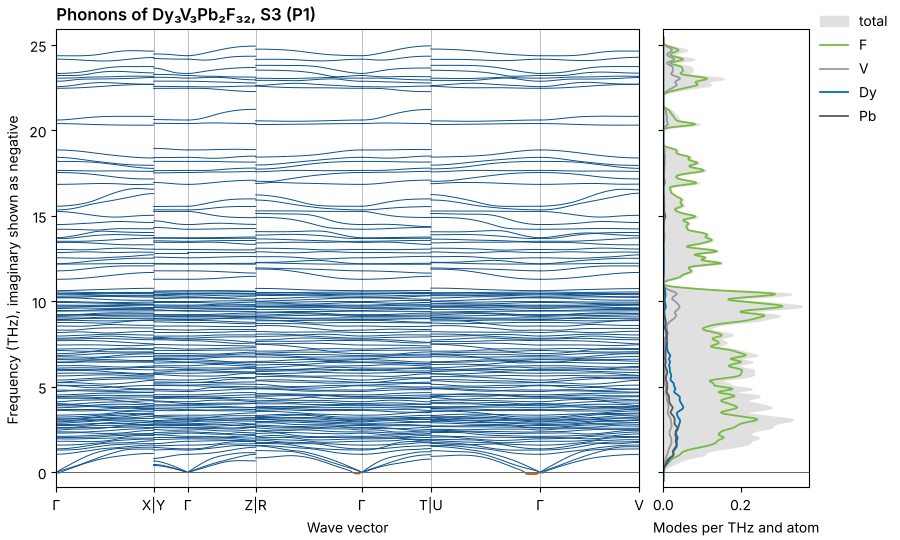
The phonon dispersion of S3, at +0.5 meV/atom, and its density of states by element, from finite displacements in a supercell of 1280 atoms in the learned potential, with no splitting of longitudinal and transverse optical modes at Γ. A branch dips to 0.10i THz, but only where it is interpolated: at the wave vectors that the supercell holds, none is imaginary. The search's smaller supercell had given 1.96i THz at q = (0, 0.5, 0.5), which this one doesn't bear out. The top tenth of the frequency range, which ends near 25.0 THz, is 69% F and 31% V by kinetic energy, and the lowest 15% of the modes are 60% F, 17% Dy and 15% Pb.
